# The electronic properties of each polymorph of Rb3Li2Tl2Ag2Sb9O27

The nominal charges in Rb3Li2Tl2Ag2Sb9O27 are Rb +1, Li +1, Tl +1, Ag +1, Sb +5 and O -2. A search with a learned interatomic potential found its low states, of which a few were chosen to stand for the rest. The states were relaxed in DFT (VASP 6.6.1, r²SCAN+rVV10, PAW, a cutoff of 600 eV, no spin-orbit coupling and no U), keeping their symmetry. They were picked by the potential's energies, as the lowest states of the close polymorphs and of some unlike ones, with samples of the orderings, so some low states are left out. The relaxations used a coarser k-mesh than the final energies and bands. A structure is given by its space group, its conventional cell in Å and degrees, and one atom of each site, with its Wyckoff position and fractional coordinates. Wave vectors and meshes refer to the primitive cell that was calculated, which isn't always the one printed. An atom's neighbours are those within 1.2 times the distance of its nearest, with each distance scaled by the two atoms' covalent radii, and any within the sum of those radii.

The states, with their space group (at a looser tolerance than in the listed structures), their energy in meV per atom above the lowest in DFT and in the learned potential, their volume in Å³/atom, and their r²SCAN+rVV10 gap in eV:
F1-1 (one ordering of polymorph F1), P1: 0.0, 0.0, 14.25, 1.62 (3.76 in the hybrid)
S23 (an ordered state), P1: +2.3, +2.1, 13.85, 1.58 (3.75 in the hybrid)
S3 (an ordered state), P1: +2.4, +0.7, 14.40, 2.06 (3.83 in the hybrid)
S29 (an ordered state), P1: +2.5, +2.3, 13.87, 1.58 (3.76 in the hybrid)
F1-12 (an ordering of polymorph F1), P1: +3.0, +1.6, 14.26, 1.63 (3.67 in the hybrid)
S10 (an ordered state), P1: +3.3, +1.4, 14.57, 2.10 (3.90 in the hybrid)
S6 (an ordered state), P1: +3.3, +1.2, 14.58, 2.05 (3.84 in the hybrid)
S11 (an ordered state), P1: +3.3, +1.5, 14.58, 2.03 (3.84 in the hybrid)
S7 (an ordered state), P1: +3.4, +1.2, 14.59, 1.96 (3.75 in the hybrid)
S15 (an ordered state), P1: +3.9, +1.6, 14.60, 1.98 (3.77 in the hybrid)
S16 (an ordered state), P1: +4.0, +1.7, 14.60, 1.91 (3.70 in the hybrid)
S68 (an ordered state of polymorph S6), P1: +5.9, +3.8, 14.61, 2.05 (3.86 in the hybrid)
F1-61 (an ordering of polymorph F1), P1: +6.3, +4.7, 14.23, 1.79 (3.93 in the hybrid)
F1-224 (an ordering of polymorph F1), P1: +10.7, +9.4, 14.34, 1.94 (3.89 in the hybrid), not fully relaxed
F1-SQS (a special quasirandom structure of polymorph F1), P1: +23.6, +21.5, 14.35, 1.81 (3.59 in the hybrid)
The hybrid's share of exact exchange is 1/ε∞. For S3, F1-61, F1-12, F1-224, S23, S7, S6, S68, S29, S10, S11, S15 and S16 it was taken from another low structure's ε∞. Any other ordering takes its framework's.

The polymorphs in DFT, with the static energy of the lowest state calculated for each, in meV per atom above the lowest of all and then against the competing mixture:
F1: 0.0, +92.4
S23: +2.3, +94.7
S3: +2.4, +94.8
S29: +2.5, +94.9
S10: +3.3, +95.7
S6: +3.3, +95.7
S11: +3.3, +95.7
S7: +3.4, +95.8
S15: +3.9, +96.3
S16: +4.0, +96.4
In static DFT Rb3Li2Tl2Ag2Sb9O27 lies 92.4 meV/atom above TlSbO3, LiSbO3, Ag, TlSbO4 and Rb3Sb5O14, which are DFT's lowest mixture of the solids that the potential put in a mixture at any temperature. With the potential's free energies shifted by DFT, the lowest polymorph with DFT and its free energy above the products in meV per atom are F1 at +90.9 at 100 K, F1 at +90.1 at 300 K, F1 at +89.2 at 450 K, F1 at +88.1 at 600 K and F1 at +90.7 at 900 K. On that basis, at 100, 300, 450 and 600 K Rb3Li2Tl2Ag2Sb9O27 is unstable, and would split into Ag, LiSbO3, Rb3Sb5O14, TlSbO3 and TlSbO4; at 900 K it is unstable, and would split into Ag, LiSbO3, Rb3Sb5O14, TlSbO3 and O2 gas.

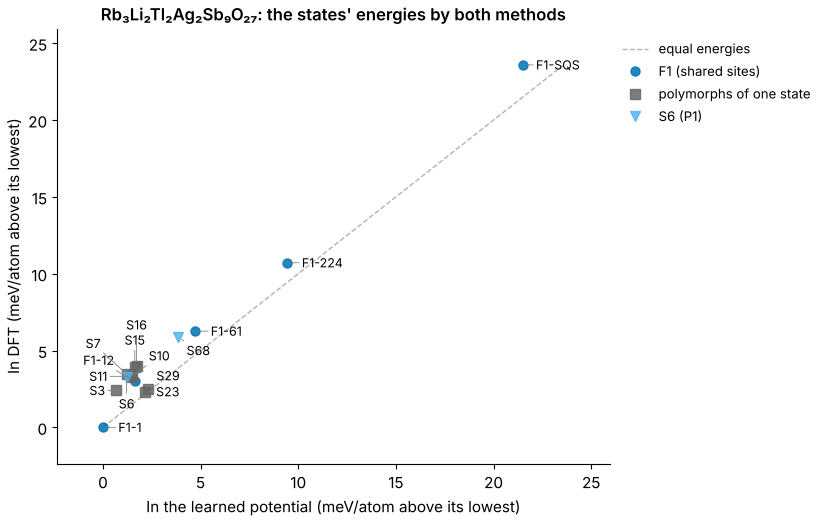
The static energies of the 15 states calculated in r²SCAN+rVV10 against the learned potential's, by polymorph. Both put F1-1 lowest. After a common shift the two differ by 0.8 meV/atom, as a root mean square.

## Each polymorph's properties

Each polymorph has its own properties, averaged over its own orderings and no others. An ordering's share is the potential's, for all the orderings that it stands for, times the Boltzmann factor of what DFT changes in the energy of its cell. Where one ordering's DFT energy is rough, its polymorph keeps the potential's shares, and DFT moves no weight. An error of 1 meV per atom in a large cell is several kT, so DFT's shares can fall on one ordering by chance, and the average under the potential's own shares follows in brackets. The spread is that over the orderings. The polymorphs' properties are for static structures, with no thermal expansion and no shift of the gap by vibrations.

Polymorph F1 at 100 K: F1-1 99%. That is 1.0 effective orderings, and the weights are the potential's.
volume: 14.25 Å³/atom, spread 0.00 (14.25)
r²SCAN+rVV10 gap: 1.624 eV, spread 0.001 (1.624)
r²SCAN+rVV10 direct gap: 1.624 eV, spread 0.001 (1.624)
gap in the hybrid: 3.761 eV, spread 0.007 (3.761)
mean inverse hole mass: 0.24 per electron mass, spread 0.01 (0.24)
mean inverse electron mass: 1.38 per electron mass, spread 0.04 (1.38)
framework's ε∞: 3.94

Polymorph F1 at 200 K: F1-1 91%, F1-12 9.2%. That is 1.2 effective orderings, and the weights are the potential's.
volume: 14.25 Å³/atom, spread 0.00 (14.25)
r²SCAN+rVV10 gap: 1.624 eV, spread 0.003 (1.624)
r²SCAN+rVV10 direct gap: 1.624 eV, spread 0.003 (1.624)
gap in the hybrid: 3.754 eV, spread 0.025 (3.754)
mean inverse hole mass: 0.24 per electron mass, spread 0.02 (0.24)
mean inverse electron mass: 1.42 per electron mass, spread 0.13 (1.42)
framework's ε∞: 3.94, over 91% of the weight

Polymorph F1 at 300 K: F1-1 78%, F1-12 22%. That is 1.5 effective orderings, and the weights are the potential's.
volume: 14.25 Å³/atom, spread 0.01 (14.25)
r²SCAN+rVV10 gap: 1.626 eV, spread 0.011 (1.626)
r²SCAN+rVV10 direct gap: 1.626 eV, spread 0.011 (1.626)
gap in the hybrid: 3.743 eV, spread 0.038 (3.743)
mean inverse hole mass: 0.23 per electron mass, spread 0.02 (0.23)
mean inverse electron mass: 1.48 per electron mass, spread 0.19 (1.48)
framework's ε∞: 3.94, over 78% of the weight

Polymorph F1 at 450 K: F1-1 60%, F1-12 37%, F1-61 3.4%. That is 2.0 effective orderings, and the weights are the potential's.
volume: 14.25 Å³/atom, spread 0.01 (14.25)
r²SCAN+rVV10 gap: 1.632 eV, spread 0.030 (1.632)
r²SCAN+rVV10 direct gap: 1.632 eV, spread 0.030 (1.632)
gap in the hybrid: 3.736 eV, spread 0.056 (3.736)
mean inverse hole mass: 0.22 per electron mass, spread 0.03 (0.22)
mean inverse electron mass: 1.54 per electron mass, spread 0.23 (1.54)
framework's ε∞: 3.94, over 60% of the weight

Polymorph F1 at 600 K: F1-1 46%, F1-12 44%, F1-61 9.5%. That is 2.4 effective orderings, and the weights are the potential's.
volume: 14.25 Å³/atom, spread 0.01 (14.25)
r²SCAN+rVV10 gap: 1.643 eV, spread 0.051 (1.643)
r²SCAN+rVV10 direct gap: 1.643 eV, spread 0.051 (1.643)
gap in the hybrid: 3.740 eV, spread 0.075 (3.740)
mean inverse hole mass: 0.21 per electron mass, spread 0.03 (0.21)
mean inverse electron mass: 1.55 per electron mass, spread 0.26 (1.55)
framework's ε∞: 3.94, over 46% of the weight

Polymorph F1 at 750 K: F1-12 45%, F1-1 37%, F1-61 17%, F1-224 1.6%. That is 2.7 effective orderings, and the weights are the potential's.
volume: 14.25 Å³/atom, spread 0.01 (14.25)
r²SCAN+rVV10 gap: 1.658 eV, spread 0.069 (1.658)
r²SCAN+rVV10 direct gap: 1.658 eV, spread 0.069 (1.658)
gap in the hybrid: 3.752 eV, spread 0.091 (3.752)
mean inverse hole mass: 0.21 per electron mass, spread 0.03 (0.21)
mean inverse electron mass: 1.54 per electron mass, spread 0.29 (1.54)
framework's ε∞: 3.94, over 37% of the weight

Polymorph F1 at 900 K: F1-12 44%, F1-1 29%, F1-61 23%, F1-224 3.6%. That is 3.0 effective orderings, and the weights are the potential's.
volume: 14.25 Å³/atom, spread 0.02 (14.25)
r²SCAN+rVV10 gap: 1.676 eV, spread 0.084 (1.676)
r²SCAN+rVV10 direct gap: 1.676 eV, spread 0.084 (1.676)
gap in the hybrid: 3.767 eV, spread 0.102 (3.767)
mean inverse hole mass: 0.20 per electron mass, spread 0.03 (0.20)
mean inverse electron mass: 1.51 per electron mass, spread 0.30 (1.51)
framework's ε∞: 3.94, over 29% of the weight

Polymorph F1 at 1050 K: F1-12 41%, F1-61 28%, F1-1 24%, F1-224 6.5%. That is 3.2 effective orderings, and the weights are the potential's.
volume: 14.25 Å³/atom, spread 0.02 (14.25)
r²SCAN+rVV10 gap: 1.693 eV, spread 0.096 (1.693)
r²SCAN+rVV10 direct gap: 1.693 eV, spread 0.096 (1.693)
gap in the hybrid: 3.782 eV, spread 0.109 (3.782)
mean inverse hole mass: 0.20 per electron mass, spread 0.03 (0.20)
mean inverse electron mass: 1.48 per electron mass, spread 0.31 (1.48)
framework's ε∞: 3.94, over 24% of the weight

Polymorph F1 at 1200 K: F1-12 38%, F1-61 32%, F1-1 20%, F1-224 10%. That is 3.4 effective orderings, and the weights are the potential's.
volume: 14.25 Å³/atom, spread 0.03 (14.25)
r²SCAN+rVV10 gap: 1.710 eV, spread 0.105 (1.710)
r²SCAN+rVV10 direct gap: 1.710 eV, spread 0.105 (1.710)
gap in the hybrid: 3.795 eV, spread 0.112 (3.795)
mean inverse hole mass: 0.19 per electron mass, spread 0.03 (0.19)
mean inverse electron mass: 1.45 per electron mass, spread 0.32 (1.45)
framework's ε∞: 3.94, over 20% of the weight

Polymorph F1 at 1500 K: F1-61 36%, F1-12 32%, F1-224 18%, F1-1 14%. That is 3.5 effective orderings, and the weights are the potential's.
volume: 14.26 Å³/atom, spread 0.04 (14.26)
r²SCAN+rVV10 gap: 1.740 eV, spread 0.117 (1.740)
r²SCAN+rVV10 direct gap: 1.740 eV, spread 0.117 (1.740)
gap in the hybrid: 3.817 eV, spread 0.111 (3.817)
mean inverse hole mass: 0.18 per electron mass, spread 0.03 (0.18)
mean inverse electron mass: 1.39 per electron mass, spread 0.31 (1.39)
framework's ε∞: 3.94, over 14% of the weight

Polymorph F1 at 1800 K: F1-61 37%, F1-12 27%, F1-224 25%, F1-1 11%. That is 3.5 effective orderings, and the weights are the potential's.
volume: 14.27 Å³/atom, spread 0.04 (14.27)
r²SCAN+rVV10 gap: 1.765 eV, spread 0.122 (1.765)
r²SCAN+rVV10 direct gap: 1.765 eV, spread 0.122 (1.765)
gap in the hybrid: 3.832 eV, spread 0.107 (3.832)
mean inverse hole mass: 0.18 per electron mass, spread 0.03 (0.18)
mean inverse electron mass: 1.35 per electron mass, spread 0.30 (1.35)
framework's ε∞: 3.94, over 11% of the weight

Polymorph S23, which is taken as one ordered structure:
volume: 13.85 Å³/atom
r²SCAN+rVV10 gap: 1.582 eV
r²SCAN+rVV10 direct gap: 1.659 eV
gap in the hybrid: 3.751 eV
mean inverse hole mass: 0.18 per electron mass
mean inverse electron mass: 1.43 per electron mass

Polymorph S3, which is taken as one ordered structure:
volume: 14.40 Å³/atom
r²SCAN+rVV10 gap: 2.062 eV
r²SCAN+rVV10 direct gap: 2.174 eV
gap in the hybrid: 3.832 eV
mean inverse hole mass: 0.23 per electron mass
mean inverse electron mass: 1.05 per electron mass

Polymorph S29, which is taken as one ordered structure:
volume: 13.87 Å³/atom
r²SCAN+rVV10 gap: 1.575 eV
r²SCAN+rVV10 direct gap: 1.654 eV
gap in the hybrid: 3.755 eV
mean inverse hole mass: 0.20 per electron mass
mean inverse electron mass: 1.44 per electron mass

Polymorph S10, which is taken as one ordered structure:
volume: 14.57 Å³/atom
r²SCAN+rVV10 gap: 2.105 eV
r²SCAN+rVV10 direct gap: 2.180 eV
gap in the hybrid: 3.901 eV
mean inverse hole mass: 0.13 per electron mass
mean inverse electron mass: 1.17 per electron mass

Polymorph S6 at 100 K, from its state S6 alone, its lowest in free energy:
volume: 14.58 Å³/atom
r²SCAN+rVV10 gap: 2.049 eV
r²SCAN+rVV10 direct gap: 2.071 eV
gap in the hybrid: 3.836 eV
mean inverse hole mass: 0.09 per electron mass
mean inverse electron mass: 1.08 per electron mass

Polymorph S6 at 200 K, from its state S6 alone, its lowest in free energy:
volume: 14.58 Å³/atom
r²SCAN+rVV10 gap: 2.049 eV
r²SCAN+rVV10 direct gap: 2.071 eV
gap in the hybrid: 3.836 eV
mean inverse hole mass: 0.09 per electron mass
mean inverse electron mass: 1.08 per electron mass

Polymorph S6 at 300 K, from its state S6 alone, its lowest in free energy:
volume: 14.58 Å³/atom
r²SCAN+rVV10 gap: 2.049 eV
r²SCAN+rVV10 direct gap: 2.071 eV
gap in the hybrid: 3.836 eV
mean inverse hole mass: 0.09 per electron mass
mean inverse electron mass: 1.08 per electron mass

Polymorph S6 at 450 K, from its state S6 alone, its lowest in free energy:
volume: 14.58 Å³/atom
r²SCAN+rVV10 gap: 2.049 eV
r²SCAN+rVV10 direct gap: 2.071 eV
gap in the hybrid: 3.836 eV
mean inverse hole mass: 0.09 per electron mass
mean inverse electron mass: 1.08 per electron mass

Polymorph S6 at 600 K, from its state S6 alone, its lowest in free energy:
volume: 14.58 Å³/atom
r²SCAN+rVV10 gap: 2.049 eV
r²SCAN+rVV10 direct gap: 2.071 eV
gap in the hybrid: 3.836 eV
mean inverse hole mass: 0.09 per electron mass
mean inverse electron mass: 1.08 per electron mass

Polymorph S6 at 750 K, from its state S68 alone, its lowest in free energy:
volume: 14.61 Å³/atom
r²SCAN+rVV10 gap: 2.051 eV
r²SCAN+rVV10 direct gap: 2.193 eV
gap in the hybrid: 3.859 eV
mean inverse hole mass: 0.19 per electron mass
mean inverse electron mass: 1.10 per electron mass

Polymorph S6 at 900 K, from its state S68 alone, its lowest in free energy:
volume: 14.61 Å³/atom
r²SCAN+rVV10 gap: 2.051 eV
r²SCAN+rVV10 direct gap: 2.193 eV
gap in the hybrid: 3.859 eV
mean inverse hole mass: 0.19 per electron mass
mean inverse electron mass: 1.10 per electron mass

Polymorph S6 at 1050 K, from its state S68 alone, its lowest in free energy:
volume: 14.61 Å³/atom
r²SCAN+rVV10 gap: 2.051 eV
r²SCAN+rVV10 direct gap: 2.193 eV
gap in the hybrid: 3.859 eV
mean inverse hole mass: 0.19 per electron mass
mean inverse electron mass: 1.10 per electron mass

Polymorph S6 at 1200 K, from its state S68 alone, its lowest in free energy:
volume: 14.61 Å³/atom
r²SCAN+rVV10 gap: 2.051 eV
r²SCAN+rVV10 direct gap: 2.193 eV
gap in the hybrid: 3.859 eV
mean inverse hole mass: 0.19 per electron mass
mean inverse electron mass: 1.10 per electron mass

Polymorph S6 at 1500 K, from its state S68 alone, its lowest in free energy:
volume: 14.61 Å³/atom
r²SCAN+rVV10 gap: 2.051 eV
r²SCAN+rVV10 direct gap: 2.193 eV
gap in the hybrid: 3.859 eV
mean inverse hole mass: 0.19 per electron mass
mean inverse electron mass: 1.10 per electron mass

Polymorph S6 at 1800 K, from its state S68 alone, its lowest in free energy:
volume: 14.61 Å³/atom
r²SCAN+rVV10 gap: 2.051 eV
r²SCAN+rVV10 direct gap: 2.193 eV
gap in the hybrid: 3.859 eV
mean inverse hole mass: 0.19 per electron mass
mean inverse electron mass: 1.10 per electron mass

Polymorph S11, which is taken as one ordered structure:
volume: 14.58 Å³/atom
r²SCAN+rVV10 gap: 2.029 eV
r²SCAN+rVV10 direct gap: 2.217 eV
gap in the hybrid: 3.842 eV
mean inverse hole mass: 0.27 per electron mass
mean inverse electron mass: 1.07 per electron mass

Polymorph S7, which is taken as one ordered structure:
volume: 14.59 Å³/atom
r²SCAN+rVV10 gap: 1.962 eV
r²SCAN+rVV10 direct gap: 2.055 eV
gap in the hybrid: 3.745 eV
mean inverse hole mass: 0.21 per electron mass
mean inverse electron mass: 1.12 per electron mass

Polymorph S15, which is taken as one ordered structure:
volume: 14.60 Å³/atom
r²SCAN+rVV10 gap: 1.981 eV
r²SCAN+rVV10 direct gap: 2.154 eV
gap in the hybrid: 3.770 eV
mean inverse hole mass: 0.24 per electron mass
mean inverse electron mass: 1.11 per electron mass

Polymorph S16, which is taken as one ordered structure:
volume: 14.60 Å³/atom
r²SCAN+rVV10 gap: 1.910 eV
r²SCAN+rVV10 direct gap: 2.106 eV
gap in the hybrid: 3.697 eV
mean inverse hole mass: 0.37 per electron mass
mean inverse electron mass: 1.13 per electron mass

The average r²SCAN+rVV10 gap of polymorph F1 at 300 K, as each ordering's share times its value:
F1-1: 0.7769 × 1.624 = 1.2615
F1-12: 0.2189 × 1.630 = 0.3567
F1-61: 0.0042 × 1.787 = 0.0075
The sum is 1.6256 over shares of 1.0000, which gives 1.626 eV.

The average r²SCAN+rVV10 gap of polymorph F1 at 900 K, as each ordering's share times its value:
F1-12: 0.4373 × 1.630 = 0.7126
F1-1: 0.2940 × 1.624 = 0.4774
F1-61: 0.2324 × 1.787 = 0.4152
F1-224: 0.0362 × 1.939 = 0.0703
The sum is 1.6755 over shares of 1.0000, which gives 1.676 eV.

The mean density of states of polymorph F1 at 300 K, per eV and atom, every 0.2 eV from -8 eV, with each ordering's valence top or Fermi level at 0:
0.10 0.10 0.10 0.12 0.07 0.03 0.01 0.13 0.22 0.22 0.33 0.42 0.49 0.60 0.49 0.40 0.44 0.43 0.39 0.45 0.42 0.42 0.43 0.46 0.58 0.73 0.84 0.99 1.15 1.16 1.13 1.11 0.86 0.88 0.75 0.57 0.29 0.28 0.35 0.12 0.13 0.01 0.00 0.00 0.00 0.00 0.00 0.00 0.01 0.02 0.05 0.06 0.06 0.07 0.07 0.10 0.14 0.15 0.16 0.17 0.26 0.27 0.20 0.21 0.20 0.23 0.28 0.23 0.19 0.18 0.19 0.20 0.19 0.25 0.25 0.17 0.19 0.22 0.25 0.24 0.33 0.40 0.42 0.40 0.41 0.40 0.41 0.42 0.42 0.43 0.45 0.39 0.39

The mean density of states of polymorph F1 at 900 K, per eV and atom, every 0.2 eV from -8 eV, with each ordering's valence top or Fermi level at 0:
0.10 0.11 0.10 0.12 0.07 0.04 0.01 0.10 0.21 0.23 0.28 0.36 0.45 0.59 0.59 0.42 0.41 0.41 0.40 0.44 0.42 0.42 0.39 0.41 0.54 0.71 0.81 0.94 1.10 1.19 1.12 1.08 0.94 0.92 0.78 0.62 0.36 0.36 0.36 0.12 0.14 0.01 0.00 0.00 0.00 0.00 0.00 0.00 0.01 0.02 0.04 0.05 0.06 0.07 0.05 0.08 0.11 0.15 0.15 0.16 0.24 0.28 0.24 0.21 0.21 0.23 0.27 0.21 0.18 0.20 0.23 0.21 0.21 0.26 0.24 0.19 0.18 0.21 0.22 0.23 0.33 0.36 0.39 0.39 0.41 0.42 0.43 0.42 0.44 0.45 0.43 0.41 0.41

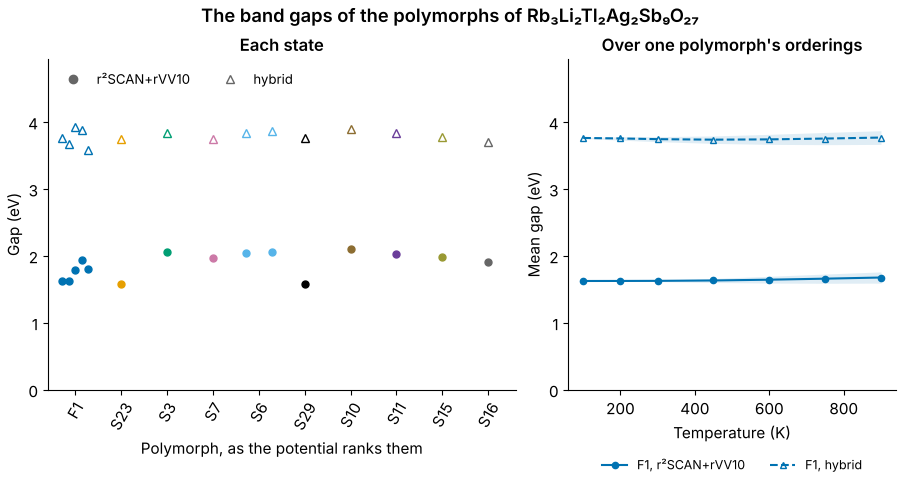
Left, the gaps of each polymorph's states that have DFT, with the hybrid's as triangles; in r²SCAN+rVV10 F1 has 1.62 to 1.94 eV, counting the cell that began quasirandom. Right, each polymorph with shared sites averaged over its own static orderings alone, with their spread shaded. In r²SCAN+rVV10 F1 has 1.63 eV at 300 K and 1.68 at 900 K.

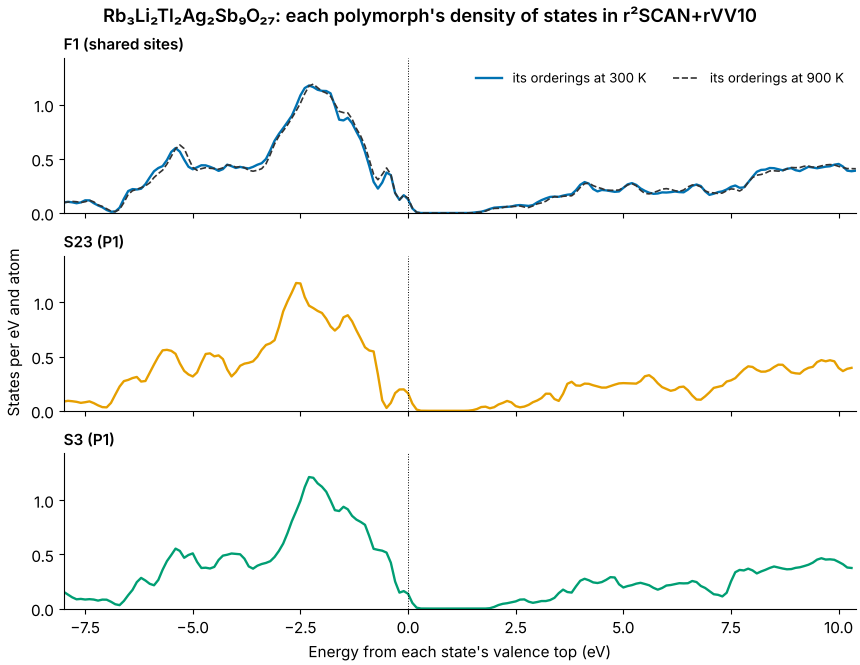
The density of states of F1, S23 and S3, the lowest 3 polymorphs in the potential at 300 K that have DFT. F1 is averaged over its own static orderings, as weighted at 300 and 900 K. Each state's valence top is put at 0, and each is smeared by 0.1 eV.
